# Growing a film: the amorphous limit and substrates: TaVAu2O6, polymorph F2

The nominal charges in TaVAu2O6 are Ta +5, V +5, Au +1 and O -2.

Five copies of S1, of 100 atoms each, were melted in the learned potential at 3200 K, which is superheated and no melting point, and held there for 8 ps. Each liquid was relaxed as it stood, and also cooled from 2400 to 640 K at 55 K/ps and then relaxed.

To melt it, the crystal was expanded and heated in steps. The slowest element's mean square displacement in each step, as the median of the five, and then in each held liquid over its second half:
```
1200 K  0.37 Å²
1600 K  0.77 Å²
2000 K  1.45 Å²
2500 K  2.89 Å²
3200 K  7.76 Å²
in the liquids: 7.6 12.8 11.9 9.8 13.3 Å²
```

Energies in meV/atom at 0 K. Strongest Bragg peak (S1 has 0.99; above 0.5 not counted as a glass). Share of the nominal anions bonded to another one.
```
melt  quench   E - E(S1)  V/V(S1)  Bragg peak  paired anions
   1  at once     +202.3     1.17        0.17           0.03
   2  at once     +184.2     1.19        0.13           0.03
   3  at once     +228.1     1.15        0.18           0.10
   4  at once     +183.5     1.18        0.17           0.03
   5  at once     +195.0     1.16        0.18           0.03
   1  cooled      +138.6     1.21        0.14           0.03
   2  cooled      +108.2     1.15        0.14           0.03
   3  cooled      +133.1     1.27        0.16           0.07
   4  cooled      +119.3     1.19        0.17           0.03
   5  cooled      +135.9     1.18        0.16           0.00
at once: 5 glasses, lowest +183.5, mean +198.6, standard deviation 18.3
cooled: 5 glasses, lowest +108.2, mean +127.0, standard deviation 12.9
```

The samples are small and were cooled in picoseconds, so a real amorphous film would lie lower, and the limit is an upper bound. The standard deviation is between melts, and leaves out the error of the potential. Only lattices were compared, with nothing calculated of the interface or of reactions at it. Matches in large cells often arise by chance.

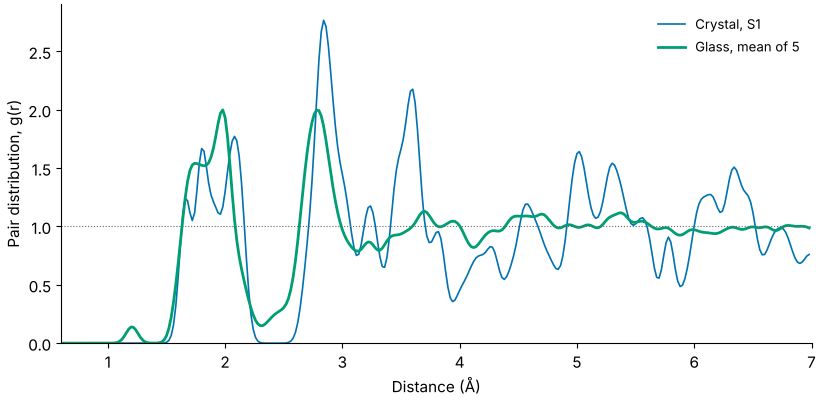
The pair distribution of all atoms in S1 and in the cooled glasses, broadened by 0.05 Å.

Each close polymorph's matches follow. Planes are indexed in the conventional cell on the first line, and a positive strain stretches the film.

```
F2: C2/m, a b c 17.772 5.788 5.305, angles 90.0 102.5 90.0, from DFT, at this ordering's positions with shared sites taken as one
substrate  face        film plane  cells, film:substrate  area (Å²)  film's strains (%)
InP        (0 0 1)     (0 0 1)                       1:3       52.0  +1.69 -0.63
MgO        (0 0 1)     (0 0 1)                       1:6       52.6  +2.28 -0.05
CaF2       (1 1 0)     (1 0 0)                       2:3       62.1  +2.03 -0.82
Si         (1 1 0)     (1 0 0)                       2:3       62.6  +2.44 -0.42
GaP        (1 1 0)     (1 0 0)                       2:3       62.8  +2.52 -0.34
LiF        (0 0 1)     (2 0 1)                       1:8       63.3  -0.37 -2.83
substrates that match: 8 of 29, the first 6 shown
```

```
F3: C2, a b c 34.887 5.302 5.806, angles 90.0 94.9 90.0, from DFT, at this ordering's positions with shared sites taken as one
substrate  face        film plane  cells, film:substrate  area (Å²)  film's strains (%)
CaF2       (1 1 0)     (1 0 0)                       2:3       62.1  +2.09 -1.13
Si         (1 1 0)     (1 0 0)                       2:3       62.6  +2.50 -0.73
GaP        (1 1 0)     (1 0 0)                       2:3       62.8  +2.59 -0.65
Au         (1 1 1)     (1 1 0)                      1:14      102.1  +0.07 -0.10
SiC        (0 0 0 1)   (4 0 -1)                     1:13      106.4  +0.42 -0.70
AlN        (0 0 0 1)   (4 0 -1)                     1:13      108.3  +1.32 +0.19
substrates that match: 7 of 29, the first 6 shown
```

```
F1: P-1, a b c 5.291 5.800 8.819, angles 99.2 94.7 89.9, from DFT, at this ordering's positions with shared sites taken as one
substrate  face        film plane  cells, film:substrate  area (Å²)  film's strains (%)
CaF2       (1 1 0)     (0 0 1)                       2:3       62.1  +2.29 -1.01
Si         (1 1 0)     (0 0 1)                       2:3       62.6  +2.70 -0.62
GaP        (1 1 0)     (0 0 1)                       2:3       62.8  +2.79 -0.53
MgO        (0 0 1)     (1 0 0)                      2:12      105.2  +2.28 +1.83
Cu         (1 1 1)     (1 0 0)                      2:18       98.8  +0.44 -2.56
BaF2       (1 1 1)     (1 0 0)                       2:6       98.8  +0.42 -2.59
substrates that match: 11 of 29, the first 6 shown
```

```
S6: Cm, a b c 34.826 5.805 5.335, angles 90.0 96.3 90.0, from DFT
substrate  face        film plane  cells, film:substrate  area (Å²)  film's strains (%)
CaF2       (1 1 0)     (1 0 0)                       2:3       62.1  +1.45 -1.10
Si         (1 1 0)     (1 0 0)                       2:3       62.6  +1.86 -0.70
GaP        (1 1 0)     (1 0 0)                       2:3       62.8  +1.94 -0.62
MgO        (0 0 1)     (0 0 1)                      1:12      105.2  +2.00 +2.00
substrates that match: 4 of 29
```

```
S9: P2_1/m, a b c 5.231 5.790 8.947, angles 90.0 103.2 90.0, from DFT
substrate  face        film plane  cells, film:substrate  area (Å²)  film's strains (%)
MgO        (1 1 1)     (0 0 1)                       1:4       30.4  +2.26 -1.97
MgAl2O4    (0 0 1)     (1 0 1)                       1:2       65.0  +0.48 -1.51
Ge         (0 0 1)     (1 0 1)                       1:4       63.9  -0.37 -2.34
GaAs       (0 0 1)     (1 0 1)                       1:4       63.8  -0.45 -2.42
KTaO3      (0 0 1)     (1 0 1)                       1:4       63.4  -0.77 -2.74
LiF        (0 0 1)     (1 0 1)                       1:8       63.3  -0.89 -2.85
substrates that match: 7 of 29, the first 6 shown
```

```
S8: Pmmn, a b c 5.787 17.392 5.221, angles 90.0 90.0 90.0, from DFT
substrate  face        film plane  cells, film:substrate  area (Å²)  film's strains (%)
MgO        (1 1 1)     (0 1 0)                       1:4       30.4  +2.32 -1.79
MgAl2O4    (0 0 1)     (0 0 1)                       1:3       97.5  -1.46 -1.64
InP        (0 0 1)     (0 0 1)                       1:6      104.0  +1.73 +1.54
SiC        (0 0 0 1)   (1 1 0)                      1:12       98.2  +1.98 +0.62
LiNbO3     (0 0 0 1)   (1 0 0)                       1:4       90.6  +1.88 -2.02
Ge         (0 0 1)     (0 0 1)                       1:6       95.9  -2.29 -2.47
substrates that match: 11 of 29, the first 6 shown
```

```
S12: Pm, a b c 5.289 5.805 17.458, angles 90.0 96.8 90.0, from DFT
substrate  face        film plane  cells, film:substrate  area (Å²)  film's strains (%)
CaF2       (1 1 0)     (0 0 1)                       2:3       62.1  +2.35 -1.11
Si         (1 1 0)     (0 0 1)                       2:3       62.6  +2.76 -0.71
GaP        (1 1 0)     (0 0 1)                       2:3       62.8  +2.85 -0.63
InP        (0 0 1)     (1 0 0)                       1:6      104.0  +1.40 +1.15
MgO        (0 0 1)     (1 0 0)                      1:12      105.2  +1.99 +1.74
MgAl2O4    (0 0 1)     (1 0 0)                       1:3       97.5  -1.77 -2.01
substrates that match: 9 of 29, the first 6 shown
```

```
S11: P1, a b c 5.269 5.833 17.667, angles 80.5 83.6 89.9, from DFT
substrate  face        film plane  cells, film:substrate  area (Å²)  film's strains (%)
MgO        (1 1 1)     (0 0 1)                       1:4       30.4  +1.50 -2.68
CaF2       (1 1 0)     (0 0 1)                       2:3       62.1  +2.74 -1.58
substrates that match: 2 of 29
```

Those substrates' conventional cells, in Å, as relaxed in r²SCAN+rVV10:
```
InP      F-43m     5.887 5.887 5.887
MgO      Fm-3m     4.187 4.187 4.187
CaF2     Fm-3m     5.413 5.413 5.413
Si       Fd-3m     5.434 5.434 5.434
GaP      F-43m     5.439 5.439 5.439
LiF      Fm-3m     3.977 3.977 3.977
Au       Fm-3m     4.103 4.103 4.103
SiC      P6_3mc    3.074 3.074 10.063
AlN      P6_3mc    3.101 3.101 4.969
Cu       Fm-3m     3.561 3.561 3.561
BaF2     Fm-3m     6.166 6.166 6.166
MgAl2O4  Fd-3m     8.064 8.064 8.064
Ge       Fd-3m     5.654 5.654 5.654
GaAs     F-43m     5.649 5.649 5.649
KTaO3    Pm-3m     3.982 3.982 3.982
LiNbO3   R3c       5.115 5.115 13.844
```
